# Valence photoemission: Na5SbO, polymorph S1

The nominal charges in Na5SbO are Na +1, Sb -3 and O -2.

An X-ray ejects a valence electron from close to a nucleus, where its orbital is much as in the free atom. So the spectrum is the density of filled states, with each element's s, p, d and f parts weighted by that atomic shell's cross-section: I(E) = Σ (σ/s) × D(E), with s the share that is explained below. The weights fall at different rates as the photons harden, so two photon energies tell the orbitals apart.

The states are from r²SCAN, at a cutoff of 500 eV, on the structure that r²SCAN+rVV10 relaxed, and are repeated in LAK, a meta-GGA of another design, for an error bar. Their energies are Kohn–Sham levels, which put localised bands at too small a binding energy. Spin–orbit splitting, satellites, lifetimes and the angle of emission are left out. Spectra are broadened to 0.6 eV at half height.

A cross-section is for a whole electron, while D(E) counts only the part of each state that lies inside the atoms' spheres. So each cross-section is divided by the share of the free atom's orbital that lies inside the same sphere. That is rough where the share is small, as for a cation's empty outer shells.

Nothing bound by more than 34 eV is shown.

Polymorph S1 has the space group Pnma and 28 atoms in its cell.

For reference, Na3Sb and Na2O are relaxed in the same way and put through the same calculation. They made up the lowest mixture of competing phases at 0 K in the learned potential of the structure search. DFT may favour another mixture, so a sample that split could hold other phases, with other spectra.

The cross-sections are calculated for free atoms in their ground configurations, in the Hartree–Fock–Slater model, without relativity. For each electron of a shell l they are σ = (4π²αω/3)[l R(l − 1)² + (l + 1) R(l + 1)²]/(2l + 1), with R the radial dipole integral to the continuum. Each orbital is given the cross-section of the element's outermost shell of that kind. Where the filled s or p shell beneath is in the valence too, states within 6 eV of that deep band's peak are given the deep shell's cross-section instead. A d or f part with no such shell in the valence is mostly the neighbours' tails, and gets no weight.

| Shell | Level in the free atom (eV) | Barns per electron at 1.5 keV | Barns per electron at 6 keV | Radius set for the sphere (Å) | Share inside it |
| --- | --- | --- | --- | --- | --- |
| O 2s | -29.2 | 934 | 18.3 | 0.85 | 0.85 |
| O 2p | -14.2 | 63.5 | 0.31 | 0.85 | 0.778 |
| Na 3s | -5.1 | 85.5 | 2.13 | 1.45 | 0.228 |
| Na 3p | -3.0 | 5.25 | 0.0344 | 1.45 | 0.0663 |
| Na 2p | -36.3 | 423 | 2.74 | 1.45 | 0.999 |
| Sb 5s | -14.9 | 737 | 50.7 | 1.39 | 0.737 |
| Sb 5p | -7.3 | 516 | 23.3 | 1.39 | 0.503 |
| Sb 4d | -43.0 | 4230 | 58.2 | 1.39 | 0.998 |

## Na5SbO, polymorph S1

In r²SCAN, on a 5×5×2 mesh, the highest filled level is at 1.3098 eV. The settings and the last cycles are below, and then, as a sample of VASP's projections, those of the highest filled band at the first k-point. The atoms are 4 O, 20 Na, 4 Sb, in that order.

```
ENCUT = 500
ISMEAR = 0
SIGMA = 0.03
METAGGA = R2SCAN
LORBIT = 1
RWIGS = 0.85 1.45 1.39

       N       E                     dE             d eps       ncg     rms          rms(c)
DAV:   7    -0.223685236610E+03    0.58042E-03   -0.13074E-03  5920   0.212E-01    0.449E-02
DAV:   8    -0.223685246188E+03   -0.95778E-05   -0.98356E-05  4472   0.149E-01
   1 F= -.22368525E+03 E0= -.22368525E+03  d E =-.278922E-11

band   112 # energy    1.30981667 # occ.  2.00000000
ion      s     py     pz     px    dxy    dyz    dz2    dxz  x2-y2  fy3x2   fxyz   fyz2    fz3   fxz2   fzx2    fx3    tot
    1  0.000  0.000  0.022  0.000  0.000  0.000  0.000  0.000  0.000  0.000  0.000  0.000  0.000  0.000  0.000  0.000  0.022
    2  0.000  0.000  0.022  0.000  0.000  0.000  0.000  0.000  0.000  0.000  0.000  0.000  0.000  0.000  0.000  0.000  0.022
    3  0.000  0.000  0.022  0.000  0.000  0.000  0.000  0.000  0.000  0.000  0.000  0.000  0.000  0.000  0.000  0.000  0.022
    4  0.000  0.000  0.022  0.000  0.000  0.000  0.000  0.000  0.000  0.000  0.000  0.000  0.000  0.000  0.000  0.000  0.022
    5  0.000  0.000  0.002  0.000  0.001  0.000  0.000  0.000  0.000  0.000  0.000  0.000  0.000  0.000  0.000  0.000  0.004
    6  0.000  0.000  0.002  0.000  0.001  0.000  0.000  0.000  0.000  0.000  0.000  0.000  0.000  0.000  0.000  0.000  0.004
    7  0.000  0.000  0.002  0.000  0.001  0.000  0.000  0.000  0.000  0.000  0.000  0.000  0.000  0.000  0.000  0.000  0.004
    8  0.000  0.000  0.002  0.000  0.001  0.000  0.000  0.000  0.000  0.000  0.000  0.000  0.000  0.000  0.000  0.000  0.004
    9  0.000  0.000  0.001  0.000  0.000  0.002  0.000  0.000  0.000  0.000  0.000  0.000  0.000  0.000  0.000  0.000  0.004
   10  0.000  0.000  0.001  0.000  0.000  0.002  0.000  0.000  0.000  0.000  0.000  0.000  0.000  0.000  0.000  0.000  0.004
   11  0.000  0.000  0.001  0.000  0.000  0.002  0.000  0.000  0.000  0.000  0.000  0.000  0.000  0.000  0.000  0.000  0.004
   12  0.000  0.000  0.001  0.000  0.000  0.002  0.000  0.000  0.000  0.000  0.000  0.000  0.000  0.000  0.000  0.000  0.004
   13  0.000  0.000  0.001  0.000  0.000  0.002  0.000  0.000  0.000  0.000  0.000  0.000  0.000  0.000  0.000  0.000  0.004
   14  0.001  0.000  0.000  0.000  0.000  0.000  0.000  0.001  0.000  0.000  0.000  0.000  0.000  0.000  0.000  0.000  0.002
   15  0.001  0.000  0.000  0.000  0.000  0.000  0.000  0.001  0.000  0.000  0.000  0.000  0.000  0.000  0.000  0.000  0.002
   16  0.000  0.000  0.001  0.000  0.000  0.002  0.000  0.000  0.000  0.000  0.000  0.000  0.000  0.000  0.000  0.000  0.004
   17  0.000  0.000  0.001  0.000  0.000  0.002  0.000  0.000  0.000  0.000  0.000  0.000  0.000  0.000  0.000  0.000  0.004
   18  0.001  0.000  0.000  0.000  0.000  0.000  0.000  0.001  0.000  0.000  0.000  0.000  0.000  0.000  0.000  0.000  0.002
   19  0.001  0.000  0.000  0.000  0.000  0.000  0.000  0.001  0.000  0.000  0.000  0.000  0.000  0.000  0.000  0.000  0.002
   20  0.000  0.000  0.001  0.000  0.000  0.002  0.000  0.000  0.000  0.000  0.000  0.000  0.000  0.000  0.000  0.000  0.004
   21  0.000  0.000  0.002  0.000  0.001  0.000  0.000  0.000  0.000  0.000  0.000  0.000  0.000  0.000  0.000  0.000  0.004
   22  0.000  0.000  0.002  0.000  0.001  0.000  0.000  0.000  0.000  0.000  0.000  0.000  0.000  0.000  0.000  0.000  0.004
   23  0.000  0.000  0.002  0.000  0.001  0.000  0.000  0.000  0.000  0.000  0.000  0.000  0.000  0.000  0.000  0.000  0.004
   24  0.000  0.000  0.002  0.000  0.001  0.000  0.000  0.000  0.000  0.000  0.000  0.000  0.000  0.000  0.000  0.000  0.004
   25  0.000  0.000  0.073  0.004  0.000  0.000  0.000  0.000  0.000  0.000  0.000  0.000  0.000  0.000  0.000  0.000  0.077
   26  0.000  0.000  0.073  0.004  0.000  0.000  0.000  0.000  0.000  0.000  0.000  0.000  0.000  0.000  0.000  0.000  0.077
   27  0.000  0.000  0.073  0.004  0.000  0.000  0.000  0.000  0.000  0.000  0.000  0.000  0.000  0.000  0.000  0.000  0.077
   28  0.000  0.000  0.073  0.004  0.000  0.000  0.000  0.000  0.000  0.000  0.000  0.000  0.000  0.000  0.000  0.000  0.077
tot    0.010  0.004  0.402  0.019  0.011  0.017  0.002  0.005  0.000  0.000  0.000  0.000  0.001  0.001  0.002  0.000  0.474
```

In LAK, on a 5×5×2 mesh, the highest filled level is at 1.4262 eV. The settings and the last cycles are below, and then, as a sample of VASP's projections, those of the highest filled band at the first k-point. The atoms are 4 O, 20 Na, 4 Sb, in that order.

```
ENCUT = 500
ISMEAR = 0
SIGMA = 0.03
METAGGA = LAK
LORBIT = 1
RWIGS = 0.85 1.45 1.39

       N       E                     dE             d eps       ncg     rms          rms(c)
DAV:  11     0.553313585975E+02   -0.42465E-03   -0.28850E-04  5568   0.140E-01    0.317E-02
DAV:  12     0.553313421429E+02   -0.16455E-04   -0.87017E-05  4240   0.105E-01
   1 F= 0.55331342E+02 E0= 0.55331342E+02  d E =-.326030E-18

band   112 # energy    1.42616417 # occ.  2.00000000
ion      s     py     pz     px    dxy    dyz    dz2    dxz  x2-y2  fy3x2   fxyz   fyz2    fz3   fxz2   fzx2    fx3    tot
    1  0.000  0.000  0.022  0.000  0.000  0.000  0.000  0.000  0.000  0.000  0.000  0.000  0.000  0.000  0.000  0.000  0.022
    2  0.000  0.000  0.022  0.000  0.000  0.000  0.000  0.000  0.000  0.000  0.000  0.000  0.000  0.000  0.000  0.000  0.022
    3  0.000  0.000  0.022  0.000  0.000  0.000  0.000  0.000  0.000  0.000  0.000  0.000  0.000  0.000  0.000  0.000  0.022
    4  0.000  0.000  0.022  0.000  0.000  0.000  0.000  0.000  0.000  0.000  0.000  0.000  0.000  0.000  0.000  0.000  0.022
    5  0.000  0.000  0.002  0.000  0.001  0.000  0.000  0.000  0.000  0.000  0.000  0.000  0.000  0.000  0.000  0.000  0.005
    6  0.000  0.000  0.002  0.000  0.001  0.000  0.000  0.000  0.000  0.000  0.000  0.000  0.000  0.000  0.000  0.000  0.005
    7  0.000  0.000  0.002  0.000  0.001  0.000  0.000  0.000  0.000  0.000  0.000  0.000  0.000  0.000  0.000  0.000  0.005
    8  0.000  0.000  0.002  0.000  0.001  0.000  0.000  0.000  0.000  0.000  0.000  0.000  0.000  0.000  0.000  0.000  0.005
    9  0.000  0.000  0.001  0.000  0.000  0.002  0.000  0.000  0.000  0.000  0.000  0.000  0.000  0.000  0.000  0.000  0.004
   10  0.000  0.000  0.001  0.000  0.000  0.002  0.000  0.000  0.000  0.000  0.000  0.000  0.000  0.000  0.000  0.000  0.004
   11  0.000  0.000  0.001  0.000  0.000  0.002  0.000  0.000  0.000  0.000  0.000  0.000  0.000  0.000  0.000  0.000  0.004
   12  0.000  0.000  0.001  0.000  0.000  0.002  0.000  0.000  0.000  0.000  0.000  0.000  0.000  0.000  0.000  0.000  0.004
   13  0.000  0.000  0.001  0.000  0.000  0.002  0.000  0.000  0.000  0.000  0.000  0.000  0.000  0.000  0.000  0.000  0.004
   14  0.001  0.000  0.000  0.000  0.000  0.000  0.000  0.001  0.000  0.000  0.000  0.000  0.000  0.000  0.000  0.000  0.003
   15  0.001  0.000  0.000  0.000  0.000  0.000  0.000  0.001  0.000  0.000  0.000  0.000  0.000  0.000  0.000  0.000  0.003
   16  0.000  0.000  0.001  0.000  0.000  0.002  0.000  0.000  0.000  0.000  0.000  0.000  0.000  0.000  0.000  0.000  0.004
   17  0.000  0.000  0.001  0.000  0.000  0.002  0.000  0.000  0.000  0.000  0.000  0.000  0.000  0.000  0.000  0.000  0.004
   18  0.001  0.000  0.000  0.000  0.000  0.000  0.000  0.001  0.000  0.000  0.000  0.000  0.000  0.000  0.000  0.000  0.003
   19  0.001  0.000  0.000  0.000  0.000  0.000  0.000  0.001  0.000  0.000  0.000  0.000  0.000  0.000  0.000  0.000  0.003
   20  0.000  0.000  0.001  0.000  0.000  0.002  0.000  0.000  0.000  0.000  0.000  0.000  0.000  0.000  0.000  0.000  0.004
   21  0.000  0.000  0.002  0.000  0.001  0.000  0.000  0.000  0.000  0.000  0.000  0.000  0.000  0.000  0.000  0.000  0.005
   22  0.000  0.000  0.002  0.000  0.001  0.000  0.000  0.000  0.000  0.000  0.000  0.000  0.000  0.000  0.000  0.000  0.005
   23  0.000  0.000  0.002  0.000  0.001  0.000  0.000  0.000  0.000  0.000  0.000  0.000  0.000  0.000  0.000  0.000  0.005
   24  0.000  0.000  0.002  0.000  0.001  0.000  0.000  0.000  0.000  0.000  0.000  0.000  0.000  0.000  0.000  0.000  0.005
   25  0.000  0.000  0.071  0.004  0.000  0.000  0.000  0.000  0.000  0.000  0.000  0.000  0.000  0.000  0.000  0.000  0.075
   26  0.000  0.000  0.071  0.004  0.000  0.000  0.000  0.000  0.000  0.000  0.000  0.000  0.000  0.000  0.000  0.000  0.075
   27  0.000  0.000  0.071  0.004  0.000  0.000  0.000  0.000  0.000  0.000  0.000  0.000  0.000  0.000  0.000  0.000  0.075
   28  0.000  0.000  0.071  0.004  0.000  0.000  0.000  0.000  0.000  0.000  0.000  0.000  0.000  0.000  0.000  0.000  0.075
tot    0.010  0.004  0.393  0.020  0.012  0.017  0.002  0.005  0.000  0.000  0.000  0.000  0.001  0.001  0.002  0.000  0.467
```

The filled states of r²SCAN, per eV and atom, summed from VASP's projections with a Gaussian of standard deviation 0.15 eV, and the two spectra in barns per eV and atom, are below. Rows with next to no filled states are left out.

| Binding energy (eV) | O s | O p | Na s | Na p | Na d | Na f | Sb s | Sb p | Sb d | At 1.5 keV | At 6 keV |
| --- | --- | --- | --- | --- | --- | --- | --- | --- | --- | --- | --- |
| -0.2 | 0.000 | 0.001 | 0.000 | 0.001 | 0.001 | 0.000 | 0.000 | 0.008 | 0.000 | 36.6 | 1.61 |
| 0.0 | 0.000 | 0.011 | 0.002 | 0.011 | 0.006 | 0.000 | 0.000 | 0.074 | 0.000 | 100 | 4.39 |
| 0.2 | 0.000 | 0.038 | 0.008 | 0.033 | 0.016 | 0.001 | 0.000 | 0.202 | 0.000 | 175 | 7.61 |
| 0.4 | 0.000 | 0.065 | 0.013 | 0.043 | 0.019 | 0.002 | 0.001 | 0.225 | 0.000 | 208 | 8.96 |
| 0.6 | 0.000 | 0.092 | 0.014 | 0.041 | 0.016 | 0.002 | 0.001 | 0.172 | 0.000 | 189 | 7.95 |
| 0.8 | 0.000 | 0.150 | 0.014 | 0.039 | 0.015 | 0.003 | 0.001 | 0.115 | 0.000 | 151 | 6.05 |
| 1.0 | 0.000 | 0.236 | 0.017 | 0.043 | 0.018 | 0.004 | 0.001 | 0.086 | 0.000 | 117 | 4.32 |
| 1.2 | 0.000 | 0.231 | 0.018 | 0.033 | 0.016 | 0.004 | 0.001 | 0.044 | 0.000 | 94.1 | 3.1 |
| 1.4 | 0.001 | 0.321 | 0.039 | 0.041 | 0.018 | 0.004 | 0.002 | 0.033 | 0.000 | 91.3 | 2.69 |
| 1.6 | 0.001 | 0.366 | 0.064 | 0.046 | 0.020 | 0.005 | 0.003 | 0.043 | 0.000 | 104 | 3 |
| 1.8 | 0.001 | 0.362 | 0.089 | 0.044 | 0.019 | 0.004 | 0.003 | 0.053 | 0.000 | 115 | 3.41 |
| 2.0 | 0.001 | 0.316 | 0.099 | 0.043 | 0.016 | 0.003 | 0.003 | 0.059 | 0.000 | 107 | 3.25 |
| 2.2 | 0.000 | 0.151 | 0.058 | 0.023 | 0.007 | 0.001 | 0.001 | 0.037 | 0.000 | 73.1 | 2.29 |
| 2.4 | 0.000 | 0.032 | 0.014 | 0.006 | 0.001 | 0.000 | 0.000 | 0.010 | 0.000 | 34 | 1.09 |
| 2.6 | 0.000 | 0.002 | 0.001 | 0.000 | 0.000 | 0.000 | 0.000 | 0.001 | 0.000 | 10.2 | 0.33 |
| 7.2 | 0.000 | 0.000 | 0.000 | 0.000 | 0.000 | 0.000 | 0.004 | 0.000 | 0.000 | 41.6 | 2.85 |
| 7.4 | 0.000 | 0.000 | 0.001 | 0.002 | 0.001 | 0.000 | 0.077 | 0.000 | 0.000 | 131 | 8.95 |
| 7.6 | 0.000 | 0.000 | 0.006 | 0.008 | 0.002 | 0.000 | 0.328 | 0.000 | 0.000 | 232 | 15.8 |
| 7.8 | 0.000 | 0.000 | 0.008 | 0.007 | 0.002 | 0.000 | 0.323 | 0.000 | 0.000 | 233 | 15.9 |
| 8.0 | 0.000 | 0.000 | 0.003 | 0.002 | 0.000 | 0.000 | 0.086 | 0.000 | 0.000 | 135 | 9.18 |
| 8.2 | 0.000 | 0.000 | 0.000 | 0.000 | 0.000 | 0.000 | 0.006 | 0.000 | 0.000 | 44.8 | 3.06 |
| 16.0 | 0.014 | 0.000 | 0.000 | 0.001 | 0.000 | 0.000 | 0.000 | 0.000 | 0.000 | 96.5 | 1.88 |
| 16.2 | 0.201 | 0.000 | 0.003 | 0.008 | 0.004 | 0.001 | 0.000 | 0.000 | 0.000 | 251 | 4.9 |
| 16.4 | 0.535 | 0.000 | 0.008 | 0.021 | 0.009 | 0.003 | 0.000 | 0.000 | 0.000 | 356 | 6.95 |
| 16.6 | 0.261 | 0.000 | 0.004 | 0.010 | 0.004 | 0.002 | 0.000 | 0.000 | 0.000 | 275 | 5.38 |
| 16.8 | 0.023 | 0.000 | 0.000 | 0.001 | 0.000 | 0.000 | 0.000 | 0.000 | 0.000 | 116 | 2.27 |
| 23.4 | 0.000 | 0.000 | 0.000 | 0.006 | 0.000 | 0.000 | 0.000 | 0.000 | 0.000 | 93.4 | 0.605 |
| 23.6 | 0.000 | 0.000 | 0.000 | 0.256 | 0.000 | 0.000 | 0.000 | 0.000 | 0.000 | 388 | 2.51 |
| 23.8 | 0.001 | 0.000 | 0.000 | 2.233 | 0.000 | 0.000 | 0.000 | 0.000 | 0.000 | 936 | 6.07 |
| 24.0 | 0.002 | 0.000 | 0.000 | 4.303 | 0.000 | 0.000 | 0.000 | 0.000 | 0.000 | 1440 | 9.31 |
| 24.2 | 0.002 | 0.000 | 0.000 | 3.606 | 0.000 | 0.000 | 0.000 | 0.000 | 0.000 | 1650 | 10.7 |
| 24.4 | 0.002 | 0.000 | 0.000 | 4.629 | 0.000 | 0.000 | 0.000 | 0.000 | 0.000 | 1610 | 10.5 |
| 24.6 | 0.001 | 0.000 | 0.000 | 3.043 | 0.000 | 0.000 | 0.000 | 0.000 | 0.000 | 1330 | 8.64 |
| 24.8 | 0.001 | 0.000 | 0.000 | 2.321 | 0.000 | 0.000 | 0.000 | 0.000 | 0.000 | 893 | 5.79 |
| 25.0 | 0.000 | 0.000 | 0.000 | 0.727 | 0.000 | 0.000 | 0.000 | 0.000 | 0.000 | 449 | 2.91 |
| 25.2 | 0.000 | 0.000 | 0.000 | 0.044 | 0.000 | 0.000 | 0.000 | 0.000 | 0.000 | 147 | 0.954 |
| 27.0 | 0.000 | 0.000 | 0.000 | 0.000 | 0.000 | 0.000 | 0.000 | 0.000 | 0.003 | 785 | 10.8 |
| 27.2 | 0.000 | 0.000 | 0.000 | 0.000 | 0.000 | 0.000 | 0.000 | 0.000 | 0.187 | 3310 | 45.6 |
| 27.4 | 0.000 | 0.000 | 0.000 | 0.000 | 0.000 | 0.000 | 0.000 | 0.000 | 2.013 | 7550 | 104 |
| 27.6 | 0.000 | 0.000 | 0.000 | 0.000 | 0.000 | 0.000 | 0.000 | 0.000 | 3.667 | 9290 | 128 |
| 27.8 | 0.000 | 0.000 | 0.000 | 0.000 | 0.000 | 0.000 | 0.000 | 0.000 | 1.131 | 6180 | 85.1 |
| 28.0 | 0.000 | 0.000 | 0.000 | 0.000 | 0.000 | 0.000 | 0.000 | 0.000 | 0.059 | 2220 | 30.6 |
| 28.2 | 0.000 | 0.000 | 0.000 | 0.000 | 0.000 | 0.000 | 0.000 | 0.000 | 0.001 | 431 | 5.93 |

The peaks at 1.5 keV are below. A peak's place in LAK is the energy that has the same share of the electrons above it.

| Phase | Binding energy (eV) | In LAK (eV) | Height (b/eV per atom) | Made of |
| --- | --- | --- | --- | --- |
| S1 | 0.4 ± <0.1 | 0.4 | 208 | Sb p 93% |
| S1 | 1.8 ± <0.1 | 1.8 | 115 | Sb p 44%, Na s 26%, O p 24% |
| S1 | 7.7 ± <0.1 | 7.7 | 249 | Sb s 99% |
| S1 | 16.4 ± 0.5 | 16.9 | 356 | O s 99% |
| S1 | 24.3 ± 0.2 | 24.5 | 1660 | Na p 100% |
| S1 | 27.6 ± 0.4 | 28.0 | 9290 | Sb d 100% |

## Na3Sb, a competing phase

In r²SCAN, on a 4×4×3 mesh, the highest filled level is at 1.0976 eV. The settings and the last cycles are below, and then, as a sample of VASP's projections, those of the highest filled band at the first k-point. The atoms are 18 Na, 6 Sb, in that order.

```
ENCUT = 500
ISMEAR = 0
SIGMA = 0.03
METAGGA = R2SCAN
LORBIT = 1
RWIGS = 1.45 1.39

       N       E                     dE             d eps       ncg     rms          rms(c)
DAV:   6    -0.232278585342E+03   -0.71852E-04   -0.33440E-04  3040   0.243E-01    0.217E-02
DAV:   7    -0.232278569162E+03    0.16180E-04   -0.22562E-05  1440   0.102E-01
   1 F= -.23227857E+03 E0= -.23227857E+03  d E =-.466323E-28

band   108 # energy    1.09755686 # occ.  2.00000000
ion      s     py     pz     px    dxy    dyz    dz2    dxz  x2-y2  fy3x2   fxyz   fyz2    fz3   fxz2   fzx2    fx3    tot
    1  0.000  0.003  0.000  0.001  0.002  0.000  0.000  0.000  0.001  0.000  0.000  0.000  0.000  0.000  0.000  0.000  0.007
    2  0.000  0.003  0.000  0.001  0.002  0.000  0.000  0.000  0.001  0.000  0.000  0.000  0.000  0.000  0.000  0.000  0.007
    3  0.000  0.003  0.000  0.001  0.002  0.000  0.000  0.000  0.001  0.000  0.000  0.000  0.000  0.000  0.000  0.000  0.007
    4  0.000  0.003  0.000  0.001  0.002  0.000  0.000  0.000  0.001  0.000  0.000  0.000  0.000  0.000  0.000  0.000  0.007
    5  0.000  0.003  0.000  0.001  0.002  0.000  0.000  0.000  0.001  0.000  0.000  0.000  0.000  0.000  0.000  0.000  0.007
    6  0.000  0.003  0.000  0.001  0.002  0.000  0.000  0.000  0.001  0.000  0.000  0.000  0.000  0.000  0.000  0.000  0.007
    7  0.000  0.000  0.000  0.000  0.001  0.001  0.000  0.000  0.000  0.000  0.000  0.000  0.000  0.000  0.000  0.000  0.002
    8  0.000  0.000  0.000  0.000  0.001  0.001  0.000  0.000  0.000  0.000  0.000  0.000  0.000  0.000  0.000  0.000  0.002
    9  0.000  0.000  0.000  0.000  0.001  0.000  0.000  0.000  0.000  0.000  0.000  0.000  0.000  0.000  0.000  0.000  0.002
   10  0.000  0.000  0.000  0.000  0.001  0.000  0.000  0.000  0.000  0.000  0.000  0.000  0.000  0.000  0.000  0.000  0.002
   11  0.000  0.000  0.000  0.000  0.001  0.001  0.000  0.000  0.000  0.000  0.000  0.000  0.000  0.000  0.000  0.000  0.002
   12  0.000  0.000  0.000  0.000  0.001  0.001  0.000  0.000  0.000  0.000  0.000  0.000  0.000  0.000  0.000  0.000  0.002
   13  0.000  0.000  0.000  0.000  0.001  0.001  0.000  0.000  0.000  0.000  0.000  0.000  0.000  0.000  0.000  0.000  0.002
   14  0.000  0.000  0.000  0.000  0.001  0.001  0.000  0.000  0.000  0.000  0.000  0.000  0.000  0.000  0.000  0.000  0.002
   15  0.000  0.000  0.000  0.000  0.001  0.001  0.000  0.000  0.000  0.000  0.000  0.000  0.000  0.000  0.000  0.000  0.003
   16  0.000  0.000  0.000  0.000  0.001  0.001  0.000  0.000  0.000  0.000  0.000  0.000  0.000  0.000  0.000  0.000  0.003
   17  0.000  0.000  0.000  0.000  0.001  0.001  0.000  0.000  0.000  0.000  0.000  0.000  0.000  0.000  0.000  0.000  0.002
   18  0.000  0.000  0.000  0.000  0.001  0.001  0.000  0.000  0.000  0.000  0.000  0.000  0.000  0.000  0.000  0.000  0.002
   19  0.000  0.047  0.000  0.016  0.000  0.000  0.000  0.000  0.000  0.000  0.000  0.000  0.000  0.000  0.000  0.000  0.063
   20  0.000  0.047  0.000  0.015  0.000  0.000  0.000  0.000  0.000  0.000  0.000  0.000  0.000  0.000  0.000  0.000  0.063
   21  0.000  0.048  0.000  0.016  0.000  0.000  0.000  0.000  0.000  0.000  0.000  0.000  0.000  0.000  0.000  0.000  0.064
   22  0.000  0.048  0.000  0.016  0.000  0.000  0.000  0.000  0.000  0.000  0.000  0.000  0.000  0.000  0.000  0.000  0.064
   23  0.000  0.047  0.000  0.015  0.000  0.000  0.000  0.000  0.000  0.000  0.000  0.000  0.000  0.000  0.000  0.000  0.063
   24  0.000  0.047  0.000  0.016  0.000  0.000  0.000  0.000  0.000  0.000  0.000  0.000  0.000  0.000  0.000  0.000  0.063
tot    0.000  0.302  0.000  0.101  0.021  0.008  0.000  0.003  0.007  0.000  0.001  0.000  0.000  0.000  0.000  0.000  0.445
```

In LAK, on a 4×4×3 mesh, the highest filled level is at 1.2469 eV. The settings and the last cycles are below, and then, as a sample of VASP's projections, those of the highest filled band at the first k-point. The atoms are 18 Na, 6 Sb, in that order.

```
ENCUT = 500
ISMEAR = 0
SIGMA = 0.03
METAGGA = LAK
LORBIT = 1
RWIGS = 1.45 1.39

       N       E                     dE             d eps       ncg     rms          rms(c)
DAV:  13     0.146003250812E+03    0.59812E-04   -0.28332E-05  1528   0.130E-01    0.592E-03
DAV:  14     0.146003227205E+03   -0.23607E-04   -0.19978E-05  1320   0.926E-02
   1 F= 0.14600323E+03 E0= 0.14600323E+03  d E =-.126990E-16

band   108 # energy    1.24688208 # occ.  2.00000000
ion      s     py     pz     px    dxy    dyz    dz2    dxz  x2-y2  fy3x2   fxyz   fyz2    fz3   fxz2   fzx2    fx3    tot
    1  0.000  0.003  0.000  0.001  0.002  0.000  0.000  0.000  0.001  0.000  0.000  0.000  0.000  0.000  0.000  0.000  0.007
    2  0.000  0.003  0.000  0.001  0.002  0.000  0.000  0.000  0.001  0.000  0.000  0.000  0.000  0.000  0.000  0.000  0.007
    3  0.000  0.003  0.000  0.001  0.002  0.000  0.000  0.000  0.001  0.000  0.000  0.000  0.000  0.000  0.000  0.000  0.007
    4  0.000  0.003  0.000  0.001  0.002  0.000  0.000  0.000  0.001  0.000  0.000  0.000  0.000  0.000  0.000  0.000  0.007
    5  0.000  0.003  0.000  0.001  0.002  0.000  0.000  0.000  0.001  0.000  0.000  0.000  0.000  0.000  0.000  0.000  0.007
    6  0.000  0.003  0.000  0.001  0.002  0.000  0.000  0.000  0.001  0.000  0.000  0.000  0.000  0.000  0.000  0.000  0.007
    7  0.000  0.000  0.000  0.000  0.001  0.001  0.000  0.000  0.000  0.000  0.000  0.000  0.000  0.000  0.000  0.000  0.003
    8  0.000  0.000  0.000  0.000  0.001  0.001  0.000  0.000  0.000  0.000  0.000  0.000  0.000  0.000  0.000  0.000  0.003
    9  0.000  0.000  0.000  0.000  0.001  0.001  0.000  0.000  0.000  0.000  0.000  0.000  0.000  0.000  0.000  0.000  0.002
   10  0.000  0.000  0.000  0.000  0.001  0.001  0.000  0.000  0.000  0.000  0.000  0.000  0.000  0.000  0.000  0.000  0.002
   11  0.000  0.000  0.000  0.000  0.001  0.001  0.000  0.000  0.000  0.000  0.000  0.000  0.000  0.000  0.000  0.000  0.003
   12  0.000  0.000  0.000  0.000  0.001  0.001  0.000  0.000  0.000  0.000  0.000  0.000  0.000  0.000  0.000  0.000  0.003
   13  0.000  0.000  0.000  0.000  0.001  0.001  0.000  0.000  0.000  0.000  0.000  0.000  0.000  0.000  0.000  0.000  0.002
   14  0.000  0.000  0.000  0.000  0.001  0.001  0.000  0.000  0.000  0.000  0.000  0.000  0.000  0.000  0.000  0.000  0.002
   15  0.000  0.000  0.000  0.000  0.001  0.001  0.000  0.000  0.000  0.000  0.000  0.000  0.000  0.000  0.000  0.000  0.003
   16  0.000  0.000  0.000  0.000  0.001  0.001  0.000  0.000  0.000  0.000  0.000  0.000  0.000  0.000  0.000  0.000  0.003
   17  0.000  0.000  0.000  0.000  0.001  0.001  0.000  0.000  0.000  0.000  0.000  0.000  0.000  0.000  0.000  0.000  0.002
   18  0.000  0.000  0.000  0.000  0.001  0.001  0.000  0.000  0.000  0.000  0.000  0.000  0.000  0.000  0.000  0.000  0.002
   19  0.000  0.045  0.000  0.015  0.000  0.000  0.000  0.000  0.000  0.000  0.000  0.000  0.000  0.000  0.000  0.000  0.060
   20  0.000  0.046  0.000  0.015  0.000  0.000  0.000  0.000  0.000  0.000  0.000  0.000  0.000  0.000  0.000  0.000  0.060
   21  0.000  0.046  0.000  0.015  0.000  0.000  0.000  0.000  0.000  0.000  0.000  0.000  0.000  0.000  0.000  0.000  0.061
   22  0.000  0.046  0.000  0.015  0.000  0.000  0.000  0.000  0.000  0.000  0.000  0.000  0.000  0.000  0.000  0.000  0.061
   23  0.000  0.046  0.000  0.015  0.000  0.000  0.000  0.000  0.000  0.000  0.000  0.000  0.000  0.000  0.000  0.000  0.060
   24  0.000  0.045  0.000  0.015  0.000  0.000  0.000  0.000  0.000  0.000  0.000  0.000  0.000  0.000  0.000  0.000  0.060
tot    0.000  0.294  0.000  0.098  0.022  0.009  0.000  0.003  0.007  0.000  0.001  0.000  0.000  0.000  0.000  0.000  0.434
```

The filled states of r²SCAN, per eV and atom, summed from VASP's projections with a Gaussian of standard deviation 0.15 eV, and the two spectra in barns per eV and atom, are below. Rows with next to no filled states are left out.

| Binding energy (eV) | Na s | Na p | Na d | Sb s | Sb p | Sb d | At 1.5 keV | At 6 keV |
| --- | --- | --- | --- | --- | --- | --- | --- | --- |
| -0.2 | 0.000 | 0.001 | 0.001 | 0.000 | 0.009 | 0.000 | 34 | 1.52 |
| 0.0 | 0.000 | 0.008 | 0.005 | 0.000 | 0.067 | 0.000 | 99.8 | 4.44 |
| 0.2 | 0.003 | 0.029 | 0.013 | 0.000 | 0.190 | 0.000 | 202 | 8.96 |
| 0.4 | 0.011 | 0.062 | 0.018 | 0.001 | 0.331 | 0.000 | 292 | 12.9 |
| 0.6 | 0.023 | 0.070 | 0.016 | 0.002 | 0.344 | 0.000 | 311 | 13.7 |
| 0.8 | 0.026 | 0.045 | 0.009 | 0.002 | 0.219 | 0.000 | 262 | 11.4 |
| 1.0 | 0.038 | 0.032 | 0.007 | 0.002 | 0.169 | 0.000 | 205 | 8.91 |
| 1.2 | 0.041 | 0.027 | 0.006 | 0.003 | 0.145 | 0.000 | 165 | 7.12 |
| 1.4 | 0.034 | 0.015 | 0.004 | 0.004 | 0.090 | 0.000 | 142 | 6.11 |
| 1.6 | 0.050 | 0.016 | 0.004 | 0.005 | 0.105 | 0.000 | 150 | 6.39 |
| 1.8 | 0.084 | 0.025 | 0.005 | 0.006 | 0.158 | 0.000 | 168 | 7.1 |
| 2.0 | 0.084 | 0.023 | 0.004 | 0.004 | 0.147 | 0.000 | 149 | 6.26 |
| 2.2 | 0.035 | 0.009 | 0.001 | 0.001 | 0.058 | 0.000 | 90.1 | 3.76 |
| 2.4 | 0.006 | 0.002 | 0.000 | 0.000 | 0.010 | 0.000 | 35.1 | 1.46 |
| 2.6 | 0.000 | 0.000 | 0.000 | 0.000 | 0.001 | 0.000 | 8.67 | 0.359 |
| 7.4 | 0.000 | 0.000 | 0.000 | 0.010 | 0.000 | 0.000 | 82.7 | 5.66 |
| 7.6 | 0.002 | 0.005 | 0.002 | 0.168 | 0.000 | 0.000 | 243 | 16.6 |
| 7.8 | 0.011 | 0.017 | 0.005 | 0.590 | 0.000 | 0.000 | 406 | 27.7 |
| 8.0 | 0.015 | 0.012 | 0.004 | 0.510 | 0.000 | 0.000 | 394 | 26.9 |
| 8.2 | 0.007 | 0.003 | 0.001 | 0.154 | 0.000 | 0.000 | 227 | 15.4 |
| 8.4 | 0.001 | 0.000 | 0.000 | 0.019 | 0.000 | 0.000 | 79.6 | 5.41 |
| 8.6 | 0.000 | 0.000 | 0.000 | 0.001 | 0.000 | 0.000 | 17.3 | 1.17 |
| 24.2 | 0.000 | 0.009 | 0.000 | 0.000 | 0.000 | 0.000 | 132 | 0.852 |
| 24.4 | 0.000 | 0.362 | 0.000 | 0.000 | 0.000 | 0.000 | 574 | 3.72 |
| 24.6 | 0.000 | 2.992 | 0.000 | 0.000 | 0.000 | 0.000 | 1520 | 9.84 |
| 24.8 | 0.000 | 7.517 | 0.000 | 0.000 | 0.000 | 0.000 | 2500 | 16.2 |
| 25.0 | 0.000 | 8.582 | 0.000 | 0.000 | 0.000 | 0.000 | 2530 | 16.3 |
| 25.2 | 0.000 | 2.632 | 0.000 | 0.000 | 0.000 | 0.000 | 1520 | 9.85 |
| 25.4 | 0.000 | 0.152 | 0.000 | 0.000 | 0.000 | 0.000 | 527 | 3.41 |
| 25.6 | 0.000 | 0.002 | 0.000 | 0.000 | 0.000 | 0.000 | 102 | 0.661 |
| 27.2 | 0.000 | 0.000 | 0.000 | 0.000 | 0.000 | 0.007 | 1550 | 21.4 |
| 27.4 | 0.000 | 0.000 | 0.000 | 0.000 | 0.000 | 0.412 | 6280 | 86.5 |
| 27.6 | 0.000 | 0.000 | 0.000 | 0.000 | 0.000 | 3.902 | 13700 | 189 |
| 27.8 | 0.000 | 0.000 | 0.000 | 0.000 | 0.000 | 6.256 | 16100 | 222 |
| 28.0 | 0.000 | 0.000 | 0.000 | 0.000 | 0.000 | 1.699 | 10300 | 141 |
| 28.2 | 0.000 | 0.000 | 0.000 | 0.000 | 0.000 | 0.078 | 3530 | 48.6 |
| 28.4 | 0.000 | 0.000 | 0.000 | 0.000 | 0.000 | 0.001 | 655 | 9.02 |

The peaks at 1.5 keV are below. A peak's place in LAK is the energy that has the same share of the electrons above it.

| Phase | Binding energy (eV) | In LAK (eV) | Height (b/eV per atom) | Made of |
| --- | --- | --- | --- | --- |
| Na3Sb | 0.5 ± <0.1 | 0.5 | 312 | Sb p 96% |
| Na3Sb | 1.8 ± <0.1 | 1.8 | 168 | Sb p 80%, Na s 15% |
| Na3Sb | 7.9 ± <0.1 | 7.9 | 427 | Sb s 99% |
| Na3Sb | 24.9 ± 0.2 | 25.1 | 2670 | Na p 100% |
| Na3Sb | 27.8 ± 0.4 | 28.2 | 16100 | Sb d 100% |

## Na2O, a competing phase

In r²SCAN, on a 9×9×9 mesh, the highest filled level is at 0.5658 eV. The settings and the last cycles are below, and then, as a sample of VASP's projections, those of the highest filled band at the first k-point. The atoms are 1 O, 2 Na, in that order.

```
ENCUT = 500
ISMEAR = 0
SIGMA = 0.03
METAGGA = R2SCAN
LORBIT = 1
RWIGS = 0.85 1.45

       N       E                     dE             d eps       ncg     rms          rms(c)
DAV:   6    -0.172660729869E+02    0.43369E-04   -0.22572E-05  3008   0.317E-02    0.708E-03
DAV:   7    -0.172660747804E+02   -0.17935E-05   -0.17056E-06  2736   0.812E-03
   1 F= -.17266075E+02 E0= -.17266075E+02  d E =-.513123E-21

band    10 # energy    0.55233251 # occ.  2.00000000
ion      s     py     pz     px    dxy    dyz    dz2    dxz  x2-y2    tot
    1  0.000  0.183  0.398  0.041  0.000  0.000  0.000  0.000  0.000  0.622
    2  0.000  0.002  0.005  0.001  0.024  0.002  0.000  0.011  0.000  0.045
    3  0.000  0.002  0.005  0.001  0.024  0.002  0.000  0.011  0.000  0.045
tot    0.000  0.187  0.407  0.042  0.048  0.005  0.000  0.022  0.000  0.712
```

In LAK, on a 9×9×9 mesh, the highest filled level is at 0.6624 eV. The settings and the last cycles are below, and then, as a sample of VASP's projections, those of the highest filled band at the first k-point. The atoms are 1 O, 2 Na, in that order.

```
ENCUT = 500
ISMEAR = 0
SIGMA = 0.03
METAGGA = LAK
LORBIT = 1
RWIGS = 0.85 1.45

       N       E                     dE             d eps       ncg     rms          rms(c)
DAV:   8    -0.105841331443E+02    0.44382E-05   -0.20026E-06  2528   0.637E-03    0.522E-04
DAV:   9    -0.105841337082E+02   -0.56382E-06   -0.17203E-07  2768   0.162E-03
   1 F= -.10584134E+02 E0= -.10584134E+02  d E =-.209733E-20

band    10 # energy    0.64881286 # occ.  2.00000000
ion      s     py     pz     px    dxy    dyz    dz2    dxz  x2-y2    tot
    1  0.000  0.178  0.399  0.044  0.000  0.000  0.000  0.000  0.000  0.621
    2  0.000  0.002  0.005  0.001  0.024  0.003  0.000  0.011  0.000  0.045
    3  0.000  0.002  0.005  0.001  0.024  0.003  0.000  0.011  0.000  0.045
tot    0.000  0.182  0.408  0.045  0.048  0.005  0.000  0.022  0.000  0.711
```

The filled states of r²SCAN, per eV and atom, summed from VASP's projections with a Gaussian of standard deviation 0.15 eV, and the two spectra in barns per eV and atom, are below. Rows with next to no filled states are left out.

| Binding energy (eV) | O s | O p | Na s | Na p | Na d | At 1.5 keV | At 6 keV |
| --- | --- | --- | --- | --- | --- | --- | --- |
| -0.4 | 0.000 | 0.010 | 0.000 | 0.001 | 0.001 | 11.9 | 0.0644 |
| -0.2 | 0.000 | 0.226 | 0.001 | 0.017 | 0.018 | 41.1 | 0.23 |
| 0.0 | 0.000 | 1.119 | 0.006 | 0.099 | 0.081 | 83.1 | 0.493 |
| 0.2 | 0.000 | 1.454 | 0.021 | 0.153 | 0.089 | 104 | 0.685 |
| 0.4 | 0.000 | 0.792 | 0.036 | 0.091 | 0.040 | 90 | 0.721 |
| 0.6 | 0.001 | 0.398 | 0.043 | 0.042 | 0.019 | 72 | 0.774 |
| 0.8 | 0.002 | 0.377 | 0.073 | 0.035 | 0.019 | 74.5 | 1.01 |
| 1.0 | 0.002 | 0.609 | 0.142 | 0.058 | 0.027 | 82.6 | 1.21 |
| 1.2 | 0.001 | 0.442 | 0.108 | 0.049 | 0.016 | 67.9 | 1.02 |
| 1.4 | 0.000 | 0.116 | 0.029 | 0.016 | 0.003 | 35.7 | 0.538 |
| 1.6 | 0.000 | 0.012 | 0.003 | 0.002 | 0.000 | 11.6 | 0.175 |
| 14.8 | 0.002 | 0.000 | 0.000 | 0.000 | 0.000 | 74.2 | 1.45 |
| 15.0 | 0.081 | 0.000 | 0.001 | 0.004 | 0.002 | 296 | 5.78 |
| 15.2 | 0.686 | 0.000 | 0.006 | 0.030 | 0.013 | 655 | 12.8 |
| 15.4 | 1.154 | 0.000 | 0.016 | 0.046 | 0.020 | 806 | 15.7 |
| 15.6 | 0.442 | 0.000 | 0.010 | 0.015 | 0.006 | 557 | 10.9 |
| 15.8 | 0.046 | 0.000 | 0.002 | 0.001 | 0.000 | 219 | 4.27 |
| 16.0 | 0.001 | 0.000 | 0.000 | 0.000 | 0.000 | 49.2 | 0.962 |
| 21.8 | 0.000 | 0.000 | 0.000 | 0.001 | 0.000 | 62.5 | 0.405 |
| 22.0 | 0.000 | 0.000 | 0.000 | 0.088 | 0.000 | 343 | 2.22 |
| 22.2 | 0.000 | 0.000 | 0.000 | 1.540 | 0.000 | 1090 | 7.05 |
| 22.4 | 0.002 | 0.001 | 0.001 | 6.087 | 0.001 | 2040 | 13.3 |
| 22.6 | 0.008 | 0.002 | 0.001 | 7.663 | 0.002 | 2330 | 15.2 |
| 22.8 | 0.008 | 0.001 | 0.001 | 3.772 | 0.001 | 1630 | 10.6 |
| 23.0 | 0.002 | 0.000 | 0.000 | 0.566 | 0.000 | 690 | 4.52 |
| 23.2 | 0.000 | 0.000 | 0.000 | 0.020 | 0.000 | 175 | 1.15 |

The peaks at 1.5 keV are below. A peak's place in LAK is the energy that has the same share of the electrons above it.

| Phase | Binding energy (eV) | In LAK (eV) | Height (b/eV per atom) | Made of |
| --- | --- | --- | --- | --- |
| Na2O | 0.2 ± <0.1 | 0.2 | 104 | O p 84% |
| Na2O | 1.0 ± <0.1 | 1.0 | 82.6 | Na s 47%, O p 46% |
| Na2O | 15.4 ± 0.5 | 15.9 | 806 | O s 99% |
| Na2O | 22.6 ± 0.2 | 22.8 | 2330 | Na p 100% |

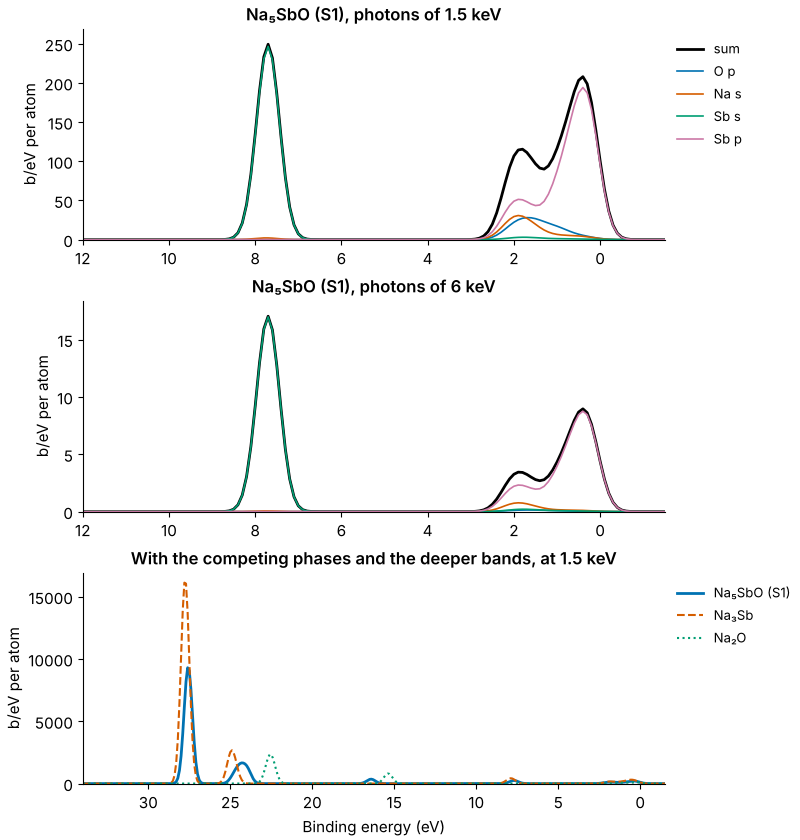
The valence photoemission of Na5SbO (S1) in r²SCAN without spin–orbit coupling, by orbital at two photon energies, and beside its competing phases. Each crystal's energies are counted from its own valence top, or Fermi level if it has no gap, and lines are drawn 0.6 eV wide. The first two panels are scaled to the upper band, so a deeper peak may run off them.

## Wall times

Each is the whole time from the start to the converged result. Like runs can differ several times over from one machine to another.

```
VASP, r²SCAN, valence states, Na5SbO (S1), 28 atoms, 500 eV, 5×5×2 k-points: 7.3 min on 16 virtual CPU cores (Intel(R) Xeon(R) Processor @ 2.80GHz)
VASP, LAK, valence states, Na5SbO (S1), 28 atoms, 500 eV, 5×5×2 k-points: 8.4 min on 16 virtual CPU cores (AMD EPYC)
VASP, r²SCAN, valence states, Na3Sb, 24 atoms, 500 eV, 4×4×3 k-points: 3.0 min on 16 virtual CPU cores (AMD EPYC)
VASP, LAK, valence states, Na3Sb, 24 atoms, 500 eV, 4×4×3 k-points: 3.4 min on 16 virtual CPU cores (Intel(R) Xeon(R) Processor)
VASP, r²SCAN, valence states, Na2O, 3 atoms, 500 eV, 9×9×9 k-points: 0.37 min on 16 virtual CPU cores (Intel(R) Xeon(R) Processor @ 2.80GHz)
VASP, LAK, valence states, Na2O, 3 atoms, 500 eV, 9×9×9 k-points: 0.47 min on 16 virtual CPU cores (Intel(R) Xeon(R) Processor @ 2.80GHz)
```
